# Thermal expansion and heat capacity: Ti2Si3Se9O, polymorph F1

The nominal charges in Ti2Si3Se9O are Ti +4, Si +4, Se -2 and O -2.

The phonons here are calculated in the learned interatomic potential that was used for the structure search.

A harmonic crystal doesn't expand. A real one does because its frequencies change with strain, so that straining it can lower the phonons' free energy at the cost of some elastic energy. Two routes are taken. The first expands to first order about the static structure, which gives every direction. The second finds the least of the free energy over several volumes, which also gives the bulk modulus against temperature, but it keeps the static shape of the cell at each volume. Neither includes the change of frequency that the phonons' own amplitudes bring.

Polymorph F1's values are those of ordering F1-1 (Cm, 30 atoms) alone. It stands for 100% of the weight at 300 K, which is its own and that of any other orderings that weren't calculated and are assigned to it. It is periodic, so disorder among the sites isn't included.

## Polymorph F1

The ordering (Cm, 30 atoms) was taken from DFT and relaxed again in the learned potential, since phonons need a structure at rest in the forces that are used. Its volume went from 23.927 to 23.242 Å³ per atom, a change of −2.9%, and the furthest that an atom moved within the cell was 0.063 Å. The conventional cell is then a = 14.056, b = 3.521 and c = 28.682 Å, with α = 90.0°, β = 100.8° and γ = 90.0°.

The force constants come from moving each of the 30 atoms of the primitive cell by ±0.02 Å along three axes, in a supercell of 1860 atoms whose shortest repeat is 36.3 Å. On a mesh of 22×10×2 wave vectors, which avoids Γ, the frequencies reach 33.16 THz and average 7.03 THz. The lowest is 0.16 THz, so none is imaginary.

The mesh's modes are spread as follows, per atom of the crystal. Each mode is divided among the elements by their shares of its kinetic energy.

| Frequency (THz) | All | O | Si | Ti | Se |
| --- | --- | --- | --- | --- | --- |
| 0.00 to 1.11 | 0.0565 | 0.0010 | 0.0046 | 0.0061 | 0.0447 |
| 1.11 to 2.21 | 0.2862 | 0.0061 | 0.0177 | 0.0187 | 0.2436 |
| 2.21 to 3.32 | 0.5086 | 0.0073 | 0.0301 | 0.0419 | 0.4294 |
| 3.32 to 4.42 | 0.4335 | 0.0057 | 0.0239 | 0.0319 | 0.3720 |
| 4.42 to 5.53 | 0.3364 | 0.0065 | 0.0250 | 0.0206 | 0.2843 |
| 5.53 to 6.63 | 0.1611 | 0.0022 | 0.0032 | 0.0321 | 0.1236 |
| 6.63 to 7.74 | 0.2347 | 0.0372 | 0.0086 | 0.0656 | 0.1233 |
| 7.74 to 8.84 | 0.0982 | 0.0190 | 0.0035 | 0.0432 | 0.0325 |
| 8.84 to 9.95 | 0.1848 | 0.0282 | 0.0192 | 0.0888 | 0.0487 |
| 9.95 to 11.05 | 0.0936 | 0.0001 | 0.0225 | 0.0460 | 0.0250 |
| 11.05 to 12.16 | 0.1218 | 0.0124 | 0.0864 | 0.0014 | 0.0217 |
| 12.16 to 13.26 | 0.1485 | 0.0026 | 0.1191 | 0.0028 | 0.0240 |
| 13.26 to 14.37 | 0.1182 | 0.0022 | 0.0991 | 0.0007 | 0.0162 |
| 14.37 to 15.47 | 0.0697 | 0.0026 | 0.0587 | 0.0002 | 0.0083 |
| 15.47 to 16.58 | 0.0148 | 0.0002 | 0.0125 | 0.0001 | 0.0021 |
| 18.79 to 19.90 | 0.0152 | 0.0028 | 0.0121 | 0.0000 | 0.0002 |
| 19.90 to 21.00 | 0.0273 | 0.0055 | 0.0215 | 0.0000 | 0.0003 |
| 21.00 to 22.11 | 0.0242 | 0.0062 | 0.0179 | 0.0000 | 0.0001 |
| 29.84 to 30.95 | 0.0285 | 0.0220 | 0.0064 | 0.0000 | 0.0000 |
| 30.95 to 32.05 | 0.0282 | 0.0222 | 0.0059 | 0.0000 | 0.0000 |
| 32.05 to 33.16 | 0.0100 | 0.0079 | 0.0021 | 0.0000 | 0.0000 |

### Heat capacity and entropy

With x = hν/kT, a mode adds k·x²eˣ/(eˣ − 1)² to the heat capacity, k[x/(eˣ − 1) − ln(1 − e⁻ˣ)] to the entropy, and hν/2 + kT ln(1 − e⁻ˣ) to the free energy. These are averaged over the mesh, and given per atom. The mean square frequency is 81.83 THz², which corresponds to a Debye temperature of (h/k)·√(5⟨ν²⟩/3) = 560 K.

| T (K) | Free energy (meV) | Energy (meV) | Entropy (k) | Cv (k) | Cv (J/(g K)) |
| --- | --- | --- | --- | --- | --- |
| 0 | 43.59 | 43.59 | 0.0000 | 0.0000 | 0.0000 |
| 30 | 43.46 | 43.90 | 0.1673 | 0.3772 | 0.0519 |
| 40 | 43.26 | 44.32 | 0.3079 | 0.6108 | 0.0840 |
| 50 | 42.93 | 44.95 | 0.4682 | 0.8306 | 0.1142 |
| 75 | 41.46 | 47.24 | 0.8949 | 1.2815 | 0.1763 |
| 100 | 39.08 | 50.38 | 1.3117 | 1.6166 | 0.2224 |
| 125 | 35.83 | 54.15 | 1.7011 | 1.8714 | 0.2574 |
| 150 | 31.77 | 58.41 | 2.0604 | 2.0677 | 0.2844 |
| 200 | 21.49 | 67.95 | 2.6957 | 2.3402 | 0.3219 |
| 250 | 8.68 | 78.43 | 3.2377 | 2.5124 | 0.3456 |
| 300 | −6.31 | 89.52 | 3.7066 | 2.6267 | 0.3613 |
| 350 | −23.18 | 101.01 | 4.1178 | 2.7061 | 0.3722 |
| 400 | −41.73 | 112.80 | 4.4831 | 2.7632 | 0.3801 |
| 450 | −61.76 | 124.81 | 4.8111 | 2.8056 | 0.3859 |
| 500 | −83.14 | 136.97 | 5.1085 | 2.8379 | 0.3903 |
| 600 | −129.47 | 161.63 | 5.6301 | 2.8827 | 0.3965 |
| 700 | −179.96 | 186.60 | 6.0768 | 2.9115 | 0.4005 |
| 800 | −234.04 | 211.78 | 6.4670 | 2.9310 | 0.4031 |
| 900 | −291.29 | 237.10 | 6.8130 | 2.9448 | 0.4050 |
| 1000 | −351.36 | 262.52 | 7.1238 | 2.9548 | 0.4064 |

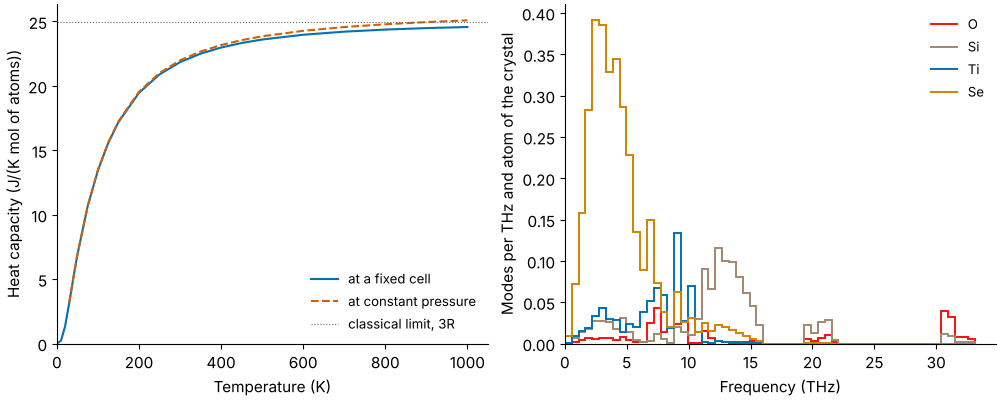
The lattice's heat capacity in F1 (left), and the density of the phonons from which it comes, divided among the elements by their shares of each mode's kinetic energy (right).

### Stiffness

The cell was strained by ±0.6% in each of the six Voigt directions, with shears as engineering strains, and its atoms were relaxed each time. x, y and z are the Cartesian axes in which the conventional cell's unit vectors are a = (1.000, 0.000, 0.000), b = (0.000, 1.000, 0.000), c = (−0.187, 0.000, 0.982). Stresses are in GPa, and positive in tension.

| Strain | xx | yy | zz | yz | xz | xy | Energy (meV/atom) | Largest shift (Å) |
| --- | --- | --- | --- | --- | --- | --- | --- | --- |
| +xx | 0.182 | 0.051 | 0.101 | 0.000 | 0.020 | 0.000 | 0.084 | 0.016 |
| −xx | −0.204 | −0.057 | −0.108 | 0.000 | −0.019 | 0.000 | 0.087 | 0.018 |
| +yy | 0.053 | 0.749 | 0.059 | 0.000 | 0.015 | 0.000 | 0.331 | 0.008 |
| −yy | −0.055 | −0.778 | −0.060 | 0.000 | −0.015 | 0.000 | 0.339 | 0.008 |
| +zz | 0.102 | 0.058 | 0.323 | 0.000 | 0.093 | 0.000 | 0.141 | 0.053 |
| −zz | −0.108 | −0.062 | −0.335 | 0.000 | −0.096 | 0.000 | 0.144 | 0.052 |
| +yz | 0.000 | 0.001 | 0.001 | 0.066 | 0.001 | 0.017 | 0.029 | 0.025 |
| −yz | 0.000 | 0.001 | 0.001 | −0.066 | 0.001 | −0.017 | 0.029 | 0.025 |
| +xz | 0.019 | 0.015 | 0.092 | 0.000 | 0.092 | 0.000 | 0.040 | 0.016 |
| −xz | −0.021 | −0.016 | −0.096 | 0.000 | −0.092 | 0.000 | 0.040 | 0.016 |
| +xy | −0.002 | 0.000 | −0.001 | 0.018 | 0.000 | 0.062 | 0.029 | 0.017 |
| −xy | −0.002 | 0.000 | −0.001 | −0.018 | 0.000 | −0.062 | 0.029 | 0.017 |

Each column of the stiffness is the difference between two such stresses over 0.012. So C₁₁ = (0.182 − (−0.204))/0.012 = 32.2 GPa. Making the matrix symmetric and giving it the relaxed structure's symmetry changes no entry by more than 0.1 GPa.

| C (GPa) | xx | yy | zz | yz | xz | xy |
| --- | --- | --- | --- | --- | --- | --- |
| xx | 32.2 | 9.0 | 17.5 | 0.0 | 3.3 | 0.0 |
| yy | 9.0 | 127.3 | 10.0 | 0.0 | 2.5 | 0.0 |
| zz | 17.5 | 10.0 | 54.8 | 0.0 | 15.7 | 0.0 |
| yz | 0.0 | 0.0 | 0.0 | 11.0 | 0.0 | 2.9 |
| xz | 3.3 | 2.5 | 15.7 | 0.0 | 15.3 | 0.0 |
| xy | 0.0 | 0.0 | 0.0 | 2.9 | 0.0 | 10.3 |

Its least eigenvalue is 7.7 GPa, so it resists every strain. Its inverse is the compliance S, and one over the sum of S's upper left nine entries is the static bulk modulus under even pressure, 22.3 GPa.

### Grüneisen parameters

The force constants were calculated again in each of the twelve strained cells. A mode with eigenvector e and angular frequency ω then has γᵢ = −⟨e|∂D/∂εᵢ|e⟩/(2ω²) = −∂ln ω/∂εᵢ, where D is the dynamical matrix, and its volume parameter is the mean of γ along x, y and z. The optical modes at Γ are these. Each tensor is given the relaxed structure's symmetry, since a supercell can have less. Modes within 0.005 THz share their mean. No separate long-range electric term is added to the phonons, so the splitting of longitudinal from transverse optical modes is missing at Γ and rough near it.

| Mode | THz | Mostly | γ xx | γ yy | γ zz | γ volume |
| --- | --- | --- | --- | --- | --- | --- |
| 4 | 0.49 | Se 77% | −0.83 | −1.06 | −0.66 | −0.85 |
| 5 | 0.54 | Se 77% | 1.81 | 0.32 | 3.96 | 2.03 |
| 6 | 0.61 | Se 78% | 3.21 | 1.56 | 3.30 | 2.69 |
| 7 | 0.66 | Se 76% | 0.39 | −0.36 | −0.48 | −0.15 |
| 8 | 1.06 | Se 87% | −0.20 | −0.75 | −0.03 | −0.32 |
| 9 | 1.15 | Se 81% | 1.42 | 1.11 | 4.22 | 2.25 |
| 10 | 1.26 | Se 84% | 1.79 | 0.78 | 3.28 | 1.95 |
| 11 | 1.41 | Se 83% | 0.98 | 0.65 | 2.54 | 1.39 |
| 12 | 1.44 | Se 86% | 0.40 | 0.02 | 0.81 | 0.41 |
| 13 | 1.58 | Se 83% | 1.11 | 0.73 | 2.70 | 1.51 |
| 14 | 1.62 | Se 86% | 0.23 | −0.15 | 0.60 | 0.23 |
| 15 | 1.83 | Se 85% | 0.22 | −0.15 | −0.07 | 0.00 |
| 16 | 1.84 | Se 85% | 1.15 | 0.78 | 1.93 | 1.28 |
| 17 | 1.91 | Se 84% | 0.85 | 0.08 | 4.80 | 1.91 |
| 18 | 2.12 | Se 87% | 0.74 | 0.47 | 2.33 | 1.18 |
| 19 | 2.15 | Se 82% | 0.45 | −0.34 | 0.62 | 0.24 |
| 20 | 2.25 | Se 88% | −0.09 | 0.15 | 0.92 | 0.33 |
| 21 | 2.34 | Se 83% | 0.43 | 0.33 | 1.95 | 0.90 |
| 22 | 2.41 | Se 89% | 0.45 | −0.41 | 0.35 | 0.13 |
| 23 | 2.46 | Se 84% | 0.87 | 0.50 | 2.24 | 1.21 |
| 24 | 2.53 | Se 90% | 0.97 | 0.28 | 1.71 | 0.99 |
| 25 | 2.60 | Se 82% | 0.19 | −0.25 | 0.45 | 0.13 |
| 26 | 2.62 | Se 82% | 0.83 | 0.08 | 2.14 | 1.01 |
| 27 | 2.78 | Se 89% | 1.19 | 0.57 | 2.36 | 1.37 |
| 28 | 2.96 | Se 93% | 0.66 | 0.15 | 0.79 | 0.53 |
| 29 | 2.97 | Se 82% | 0.19 | −0.42 | 0.13 | −0.03 |
| 30 | 3.04 | Se 76% | 0.24 | 0.29 | 0.23 | 0.25 |
| 31 | 3.10 | Se 88% | 0.61 | 0.01 | 0.69 | 0.44 |
| 32 | 3.18 | Se 83% | 0.46 | −0.11 | 0.18 | 0.18 |
| 33 | 3.25 | Se 91% | 0.53 | 0.31 | 0.80 | 0.55 |
| 34 | 3.29 | Se 83% | 1.23 | −0.39 | 0.53 | 0.46 |
| 35 | 3.40 | Se 81% | 1.14 | 0.06 | 1.42 | 0.87 |
| 36 | 3.46 | Se 83% | 0.16 | 0.14 | 0.87 | 0.39 |
| 37 | 3.82 | Se 89% | 0.29 | 0.09 | 0.40 | 0.26 |
| 38 | 3.88 | Se 87% | 0.26 | 0.04 | 0.81 | 0.37 |
| 39 | 3.97 | Se 92% | 0.43 | 0.18 | 0.96 | 0.53 |
| 40 | 3.99 | Se 90% | 0.74 | 0.52 | 0.21 | 0.49 |
| 41 | 4.12 | Se 92% | 0.65 | 0.16 | 0.19 | 0.34 |
| 42 | 4.17 | Se 91% | 0.36 | 0.16 | 0.77 | 0.43 |
| 43 | 4.39 | Se 83% | 0.10 | 0.20 | 0.75 | 0.35 |
| 44 | 4.65 | Se 86% | 0.19 | 0.33 | 0.55 | 0.36 |
| 45 | 4.79 | Se 86% | 0.11 | 0.17 | 0.18 | 0.16 |
| 46 | 5.00 | Se 74% | 0.36 | 0.53 | 0.59 | 0.49 |
| 47 | 5.18 | Se 96% | 0.67 | 0.90 | 0.85 | 0.81 |
| 48 | 5.23 | Se 89% | 0.51 | 0.55 | 0.50 | 0.52 |
| 49 | 5.29 | Ti 61% | 0.82 | −1.40 | 0.56 | 0.00 |
| 50 | 5.41 | Ti 66% | 0.94 | −1.52 | 0.48 | −0.03 |
| 51 | 5.81 | Se 95% | 0.52 | 0.76 | 0.46 | 0.58 |
| 52 | 5.86 | Ti 66% | 0.76 | −0.86 | −0.42 | −0.18 |
| 53 | 5.90 | Se 96% | 0.54 | 0.79 | 0.33 | 0.55 |
| 54 | 5.98 | Ti 69% | 0.83 | −1.87 | 0.09 | −0.32 |
| 55 | 6.03 | Se 89% | 0.13 | 0.64 | 0.35 | 0.38 |
| 56 | 6.44 | Se 81% | 0.49 | 0.50 | 0.56 | 0.52 |
| 57 | 6.64 | O 91% | 0.12 | −0.56 | −0.13 | −0.19 |
| 58 | 6.85 | Se 95% | 0.26 | 0.71 | 0.55 | 0.51 |
| 59 | 7.12 | Se 92% | 0.51 | 0.70 | 0.27 | 0.49 |
| 60 | 7.18 | Ti 47% | 0.34 | −0.39 | 1.12 | 0.36 |
| 61 | 7.56 | O 83% | 0.05 | −0.29 | 0.19 | −0.02 |
| 62 | 7.59 | Se 53% | 0.24 | −0.04 | 0.45 | 0.22 |
| 63 | 7.89 | Se 45% | 0.05 | 0.26 | 0.44 | 0.25 |
| 64 | 8.91 | Ti 70% | −0.02 | 0.76 | 0.16 | 0.30 |
| 65 | 9.09 | Ti 60% | 0.02 | 0.58 | 0.02 | 0.20 |
| 66 | 9.34 | O 31% | 0.18 | 0.70 | 0.68 | 0.52 |
| 67 | 9.40 | Ti 65% | 0.13 | 1.16 | 0.31 | 0.53 |
| 68 | 9.50 | Ti 74% | 0.07 | 1.22 | 0.11 | 0.47 |
| 69 | 9.90 | O 44% | 0.09 | 0.92 | 0.46 | 0.49 |
| 70 | 10.34 | Si 76% | 0.11 | 1.67 | −0.23 | 0.52 |
| 71 | 10.51 | Si 75% | 0.31 | 1.61 | −0.07 | 0.61 |
| 72 | 10.58 | Ti 69% | 0.07 | 0.27 | 0.32 | 0.22 |
| 73 | 10.63 | Si 76% | 0.33 | 1.59 | 0.09 | 0.67 |
| 74 | 10.65 | Ti 69% | 0.03 | 0.17 | 0.37 | 0.19 |
| 75 | 11.03 | Si 77% | 0.13 | 1.61 | −0.06 | 0.56 |
| 76 | 11.28 | Si 77% | 0.09 | 1.52 | −0.01 | 0.53 |
| 77 | 11.87 | Si 78% | 0.20 | 1.46 | 0.25 | 0.64 |
| 78 | 12.22 | Si 50% | 0.06 | 0.58 | 0.82 | 0.49 |
| 79 | 12.66 | Si 77% | 0.22 | 0.02 | 0.62 | 0.29 |
| 80 | 13.29 | Si 81% | 0.17 | −0.02 | 0.41 | 0.19 |
| 81 | 13.83 | Si 80% | 0.25 | −0.09 | 0.48 | 0.21 |
| 82 | 14.50 | Si 83% | 0.11 | 0.70 | 0.40 | 0.40 |
| 83 | 14.90 | Si 85% | 0.14 | 0.89 | 0.04 | 0.36 |
| 84 | 15.42 | Si 83% | 0.06 | 0.55 | 0.24 | 0.28 |
| 85 | 15.64 | Si 84% | 0.22 | 0.80 | 0.20 | 0.41 |
| 86 | 15.90 | Si 85% | 0.09 | 0.67 | 0.36 | 0.37 |
| 87 | 20.73 | Si 82% | 0.19 | 0.42 | 0.53 | 0.38 |
| 88 | 21.60 | Si 75% | 0.16 | 0.24 | 0.94 | 0.45 |
| 89 | 31.57 | O 75% | 0.08 | −0.09 | −0.39 | −0.14 |
| 90 | 32.55 | O 79% | −0.18 | −0.03 | −0.28 | −0.16 |

Over the whole mesh, with the branches numbered by frequency at each wave vector:

| Branch | Range (THz) | Mean γ | Its standard deviation | Heat capacity at 300 K (k) | Mostly |
| --- | --- | --- | --- | --- | --- |
| 1 | 0.16 to 1.78 | 1.36 | 0.74 | 0.996 | Se 84% |
| 2 | 0.29 to 1.86 | 1.20 | 0.87 | 0.996 | Se 83% |
| 3 | 0.39 to 1.96 | 1.55 | 0.68 | 0.995 | Se 85% |
| 4 | 0.44 to 2.31 | 1.21 | 0.88 | 0.994 | Se 83% |
| 5 | 0.54 to 2.36 | 1.15 | 0.66 | 0.994 | Se 86% |
| 6 | 0.67 to 2.47 | 1.25 | 0.69 | 0.993 | Se 86% |
| 7 | 0.80 to 2.49 | 1.16 | 0.64 | 0.992 | Se 86% |
| 8 | 0.97 to 2.58 | 1.09 | 0.52 | 0.992 | Se 85% |
| 9 | 1.08 to 2.67 | 1.09 | 0.55 | 0.991 | Se 85% |
| 10 | 1.21 to 2.73 | 1.14 | 0.56 | 0.990 | Se 84% |
| 11 | 1.44 to 2.83 | 0.93 | 0.34 | 0.989 | Se 84% |
| 12 | 1.49 to 2.85 | 1.01 | 0.33 | 0.989 | Se 85% |
| 13 | 1.60 to 2.91 | 0.96 | 0.27 | 0.988 | Se 85% |
| 14 | 1.65 to 2.93 | 0.86 | 0.37 | 0.987 | Se 84% |
| 15 | 1.78 to 2.97 | 0.94 | 0.36 | 0.986 | Se 83% |
| 16 | 1.85 to 3.06 | 0.79 | 0.32 | 0.986 | Se 83% |
| 17 | 1.87 to 3.14 | 0.82 | 0.36 | 0.985 | Se 84% |
| 18 | 2.14 to 3.16 | 0.80 | 0.22 | 0.984 | Se 84% |
| 19 | 2.19 to 3.21 | 0.78 | 0.21 | 0.983 | Se 84% |
| 20 | 2.27 to 3.29 | 0.66 | 0.29 | 0.983 | Se 84% |
| 21 | 2.37 to 3.47 | 0.77 | 0.19 | 0.981 | Se 83% |
| 22 | 2.42 to 3.54 | 0.69 | 0.17 | 0.980 | Se 82% |
| 23 | 2.45 to 3.55 | 0.76 | 0.18 | 0.980 | Se 83% |
| 24 | 2.52 to 3.58 | 0.78 | 0.19 | 0.979 | Se 82% |
| 25 | 2.62 to 3.65 | 0.61 | 0.22 | 0.978 | Se 84% |
| 26 | 2.63 to 3.74 | 0.66 | 0.21 | 0.977 | Se 84% |
| 27 | 2.76 to 3.80 | 0.63 | 0.23 | 0.976 | Se 86% |
| 28 | 2.89 to 3.89 | 0.66 | 0.17 | 0.974 | Se 88% |
| 29 | 2.96 to 3.95 | 0.58 | 0.25 | 0.973 | Se 85% |
| 30 | 3.06 to 3.98 | 0.63 | 0.21 | 0.972 | Se 85% |
| 31 | 3.10 to 4.03 | 0.63 | 0.20 | 0.971 | Se 83% |
| 32 | 3.13 to 4.09 | 0.68 | 0.24 | 0.970 | Se 85% |
| 33 | 3.24 to 4.16 | 0.74 | 0.25 | 0.969 | Se 87% |
| 34 | 3.30 to 4.27 | 0.63 | 0.14 | 0.967 | Se 87% |
| 35 | 3.40 to 4.34 | 0.64 | 0.11 | 0.966 | Se 87% |
| 36 | 3.46 to 4.46 | 0.67 | 0.17 | 0.965 | Se 87% |
| 37 | 3.77 to 4.57 | 0.39 | 0.11 | 0.963 | Se 85% |
| 38 | 3.83 to 4.60 | 0.40 | 0.14 | 0.962 | Se 86% |
| 39 | 3.92 to 4.71 | 0.44 | 0.07 | 0.960 | Se 83% |
| 40 | 3.97 to 4.85 | 0.51 | 0.10 | 0.958 | Se 87% |
| 41 | 4.08 to 4.87 | 0.46 | 0.15 | 0.957 | Se 87% |
| 42 | 4.17 to 4.91 | 0.47 | 0.12 | 0.955 | Se 88% |
| 43 | 4.30 to 5.03 | 0.53 | 0.10 | 0.953 | Se 82% |
| 44 | 4.56 to 5.08 | 0.55 | 0.17 | 0.951 | Se 88% |
| 45 | 4.65 to 5.24 | 0.36 | 0.18 | 0.949 | Se 86% |
| 46 | 4.85 to 5.26 | 0.51 | 0.07 | 0.947 | Se 84% |
| 47 | 5.03 to 5.43 | 0.50 | 0.20 | 0.944 | Se 89% |
| 48 | 5.13 to 5.59 | 0.36 | 0.10 | 0.942 | Se 88% |
| 49 | 5.30 to 5.72 | 0.45 | 0.20 | 0.937 | Se 83% |
| 50 | 5.42 to 5.80 | 0.44 | 0.21 | 0.936 | Se 84% |
| 51 | 5.65 to 6.30 | 0.35 | 0.11 | 0.928 | Se 82% |
| 52 | 5.81 to 6.40 | 0.49 | 0.08 | 0.923 | Se 66% |
| 53 | 5.89 to 6.69 | 0.45 | 0.16 | 0.916 | Se 74% |
| 54 | 6.02 to 6.84 | 0.43 | 0.15 | 0.913 | Se 79% |
| 55 | 6.05 to 7.05 | 0.38 | 0.25 | 0.908 | Se 76% |
| 56 | 6.39 to 7.05 | 0.48 | 0.23 | 0.905 | Se 55% |
| 57 | 6.65 to 7.47 | 0.31 | 0.35 | 0.898 | O 37% |
| 58 | 6.78 to 7.57 | 0.36 | 0.23 | 0.895 | Se 45% |
| 59 | 6.94 to 7.65 | 0.38 | 0.11 | 0.892 | Se 53% |
| 60 | 7.11 to 7.75 | 0.28 | 0.11 | 0.887 | Se 37% |
| 61 | 7.50 to 7.94 | 0.31 | 0.14 | 0.881 | Ti 59% |
| 62 | 7.56 to 8.05 | 0.32 | 0.18 | 0.879 | Ti 48% |
| 63 | 7.81 to 8.58 | 0.23 | 0.06 | 0.867 | O 49% |
| 64 | 8.70 to 9.03 | 0.42 | 0.07 | 0.847 | Ti 65% |
| 65 | 8.77 to 9.14 | 0.35 | 0.14 | 0.844 | Ti 56% |
| 66 | 9.00 to 9.34 | 0.45 | 0.04 | 0.840 | Ti 38% |
| 67 | 9.08 to 9.55 | 0.53 | 0.05 | 0.835 | Ti 69% |
| 68 | 9.29 to 9.61 | 0.45 | 0.10 | 0.831 | Ti 64% |
| 69 | 9.62 to 9.89 | 0.53 | 0.03 | 0.821 | O 43% |
| 70 | 10.13 to 10.47 | 0.17 | 0.15 | 0.803 | Ti 59% |
| 71 | 10.24 to 10.54 | 0.22 | 0.11 | 0.800 | Ti 62% |
| 72 | 10.59 to 11.45 | 0.56 | 0.11 | 0.772 | Si 54% |
| 73 | 10.63 to 11.57 | 0.58 | 0.06 | 0.768 | Si 71% |
| 74 | 10.64 to 12.14 | 0.55 | 0.07 | 0.758 | Si 71% |
| 75 | 11.04 to 12.48 | 0.54 | 0.03 | 0.748 | Si 77% |
| 76 | 11.30 to 12.58 | 0.47 | 0.05 | 0.738 | Si 80% |
| 77 | 11.85 to 12.64 | 0.46 | 0.09 | 0.731 | Si 76% |
| 78 | 12.25 to 12.82 | 0.38 | 0.09 | 0.723 | Si 78% |
| 79 | 12.43 to 13.13 | 0.34 | 0.13 | 0.710 | Si 79% |
| 80 | 13.02 to 13.51 | 0.34 | 0.10 | 0.698 | Si 80% |
| 81 | 13.22 to 13.84 | 0.36 | 0.07 | 0.688 | Si 81% |
| 82 | 13.46 to 14.48 | 0.39 | 0.03 | 0.677 | Si 84% |
| 83 | 13.62 to 14.88 | 0.40 | 0.02 | 0.666 | Si 85% |
| 84 | 13.85 to 15.39 | 0.37 | 0.07 | 0.653 | Si 85% |
| 85 | 14.22 to 15.77 | 0.39 | 0.03 | 0.641 | Si 84% |
| 86 | 14.59 to 15.93 | 0.36 | 0.01 | 0.625 | Si 85% |
| 87 | 19.57 to 20.76 | 0.39 | 0.01 | 0.451 | Si 81% |
| 88 | 20.94 to 21.59 | 0.42 | 0.02 | 0.414 | Si 74% |
| 89 | 30.42 to 31.54 | −0.10 | 0.02 | 0.179 | O 76% |
| 90 | 30.86 to 33.16 | −0.10 | 0.03 | 0.165 | O 81% |

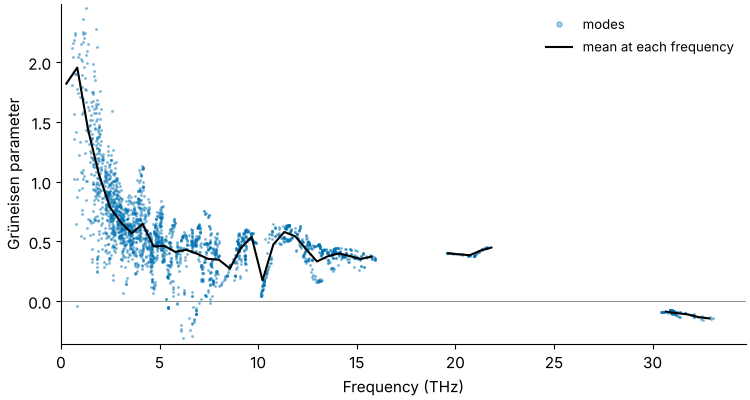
The volume Grüneisen parameters of 2,500 modes of F1 picked at random from the mesh, of which 22 lie outside the plot. A positive one softens as the crystal swells. Modes with a negative one hold 1.4% of the heat capacity at 300 K.

### Expansion to first order

Warming at a fixed cell builds up a thermal pressure, positive in compression, whose slope with temperature is Σ c·γᵢ/V over the modes, where c is a mode's heat capacity. Letting the cell yield turns that into α = S·Σ c·γ/V. At 300 K, Cv = 2.6267 k per atom and V = 23.242 Å³ per atom, so Cv/V = 1.5603 MPa/K.

| Direction | γ, weighted by heat capacity | Thermal pressure's slope (MPa/K) | α (10⁻⁶/K) |
| --- | --- | --- | --- |
| xx | 0.495 | 0.773 | 14.71 |
| yy | 0.700 | 1.093 | 6.50 |
| zz | 0.667 | 1.041 | 15.12 |
| yz | 0.000 | 0.000 | 0.00 |
| xz | 0.126 | 0.197 | −6.92 |
| xy | 0.000 | 0.000 | 0.00 |

The first three add up to a volume coefficient of 36.3×10⁻⁶/K, and the shears are engineering strains. The tensor's principal values are 6.5, 11.4, 18.4×10⁻⁶/K. Zero-point motion alone swells the static cell by 0.39% in volume. The heat capacity at constant pressure adds T·V·α·C·α, which is 0.0166 k per atom at 300 K.

| T (K) | γ = αBV/Cv | α along a (10⁻⁶/K) | along b | along c | α volume | Volume over the static one (%) | Cp (J/(K mol of atoms)) |
| --- | --- | --- | --- | --- | --- | --- | --- |
| 30 | 1.160 | 6.98 | 0.29 | 5.19 | 11.65 | 0.399 | 3.137 |
| 40 | 0.967 | 8.67 | 0.80 | 7.19 | 15.74 | 0.413 | 5.082 |
| 50 | 0.858 | 9.91 | 1.36 | 8.71 | 18.98 | 0.430 | 6.912 |
| 75 | 0.718 | 11.88 | 2.57 | 11.16 | 24.51 | 0.485 | 10.670 |
| 100 | 0.649 | 12.94 | 3.52 | 12.65 | 27.96 | 0.551 | 13.468 |
| 125 | 0.608 | 13.56 | 4.27 | 13.67 | 30.31 | 0.624 | 15.599 |
| 150 | 0.581 | 13.95 | 4.85 | 14.41 | 32.00 | 0.702 | 17.244 |
| 200 | 0.549 | 14.37 | 5.67 | 15.41 | 34.20 | 0.868 | 19.538 |
| 250 | 0.531 | 14.59 | 6.17 | 16.01 | 35.51 | 1.043 | 20.998 |
| 300 | 0.519 | 14.71 | 6.50 | 16.38 | 36.33 | 1.223 | 21.978 |
| 350 | 0.511 | 14.79 | 6.71 | 16.62 | 36.87 | 1.406 | 22.666 |
| 400 | 0.506 | 14.84 | 6.86 | 16.78 | 37.23 | 1.591 | 23.169 |
| 450 | 0.502 | 14.88 | 6.97 | 16.89 | 37.49 | 1.778 | 23.550 |
| 500 | 0.498 | 14.91 | 7.05 | 16.96 | 37.68 | 1.966 | 23.845 |
| 600 | 0.494 | 14.95 | 7.16 | 17.05 | 37.93 | 2.344 | 24.272 |
| 700 | 0.491 | 14.98 | 7.22 | 17.10 | 38.08 | 2.724 | 24.566 |
| 800 | 0.489 | 15.00 | 7.27 | 17.14 | 38.18 | 3.105 | 24.782 |
| 900 | 0.488 | 15.01 | 7.30 | 17.16 | 38.25 | 3.488 | 24.950 |
| 1000 | 0.486 | 15.02 | 7.32 | 17.17 | 38.29 | 3.870 | 25.087 |

Under 30 K the mesh is too coarse for the few modes that count.

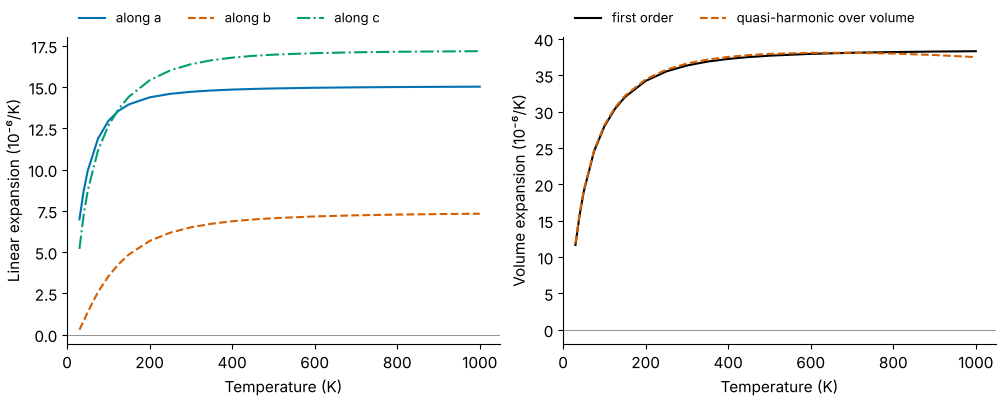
The coefficients of thermal expansion of F1, along the conventional cell's axes to first order (left) and of its volume (right). The quasi-harmonic curve ends where its least free energy leaves the volumes in the fit, or at 1,000 K.

### The quasi-harmonic approximation over volume

At each of these volumes the cell's shape and the atoms were relaxed in the static potential, and the phonons were calculated again. Energies are in meV per atom, the static one being measured from the static minimum.

| Change (%) | Volume (Å³/atom) | Static energy | Static pressure (GPa) | Lowest mode (THz) | Mean (THz) | Phonons' free energy at 0 K | 300 K | 600 K | 900 K | In the fit |
| --- | --- | --- | --- | --- | --- | --- | --- | --- | --- | --- |
| −3.5 | 22.429 | 2.25 | 0.942 | 0.18 | 7.106 | 44.08 | −4.81 | −126.61 | −287.03 | yes |
| −2.0 | 22.777 | 0.69 | 0.497 | 0.17 | 7.070 | 43.86 | −5.47 | −127.88 | −288.91 | yes |
| −1.0 | 23.010 | 0.17 | 0.235 | 0.16 | 7.048 | 43.72 | −5.90 | −128.68 | −290.12 | yes |
| 0.0 | 23.242 | 0.00 | 0.000 | 0.15 | 7.026 | 43.59 | −6.31 | −129.47 | −291.29 | yes |
| 1.0 | 23.475 | 0.16 | −0.211 | 0.15 | 7.007 | 43.47 | −6.69 | −130.20 | −292.37 | yes |
| 2.0 | 23.707 | 0.60 | −0.400 | 0.14 | 6.989 | 43.36 | −7.06 | −130.92 | −293.44 | yes |
| 3.5 | 24.056 | 1.74 | −0.638 | 0.14 | 6.966 | 43.21 | −7.57 | −131.90 | −294.91 | yes |
| 5.0 | 24.404 | 3.34 | −0.829 | 0.13 | 6.945 | 43.09 | −8.04 | −132.82 | −296.28 | yes |
| 7.0 | 24.869 | 6.03 | −1.009 | 0.11 | 6.924 | 42.96 | −8.60 | −133.90 | −297.88 | yes |
| 9.5 | 25.450 | 9.94 | −1.130 | 0.09 | 6.909 | 42.86 | −9.10 | −134.89 | −299.36 | yes |

The static energy is fitted by a third-order Birch–Murnaghan curve, which gives the calculated pressures within 0.03 GPa, and the phonons' free energy by a parabola, which misses it at 300 K by at most 0.028 meV per atom. Their sum F is least at the equilibrium volume. There B = V·∂²F/∂V², α = (∂s/∂V)/B with s the entropy, and Cp = Cv + T·V·B·α².

| T (K) | Volume (Å³/atom) | B (GPa) | α volume (10⁻⁶/K) | The same to first order | Cp (J/(K mol of atoms)) |
| --- | --- | --- | --- | --- | --- |
| 0 | 23.3237 | 22.2 | 0.0 | 0.0 | 0.000 |
| 50 | 23.3343 | 22.1 | 19.1 | 19.0 | 6.930 |
| 75 | 23.3472 | 22.0 | 24.7 | 24.5 | 10.687 |
| 100 | 23.3630 | 21.8 | 28.1 | 28.0 | 13.484 |
| 125 | 23.3804 | 21.7 | 30.5 | 30.3 | 15.614 |
| 150 | 23.3985 | 21.6 | 32.2 | 32.0 | 17.257 |
| 200 | 23.4378 | 21.4 | 34.4 | 34.2 | 19.546 |
| 250 | 23.4786 | 21.2 | 35.8 | 35.5 | 21.000 |
| 300 | 23.5217 | 20.9 | 36.6 | 36.3 | 21.973 |
| 350 | 23.5647 | 20.7 | 37.1 | 36.9 | 22.654 |
| 400 | 23.6085 | 20.5 | 37.5 | 37.2 | 23.150 |
| 450 | 23.6531 | 20.3 | 37.8 | 37.5 | 23.523 |
| 500 | 23.6984 | 20.0 | 37.9 | 37.7 | 23.810 |
| 600 | 23.7883 | 19.6 | 38.1 | 37.9 | 24.220 |
| 700 | 23.8789 | 19.3 | 38.1 | 38.1 | 24.495 |
| 800 | 23.9703 | 18.9 | 38.0 | 38.2 | 24.690 |
| 900 | 24.0610 | 18.6 | 37.8 | 38.2 | 24.834 |
| 1000 | 24.1516 | 18.3 | 37.5 | 38.3 | 24.945 |

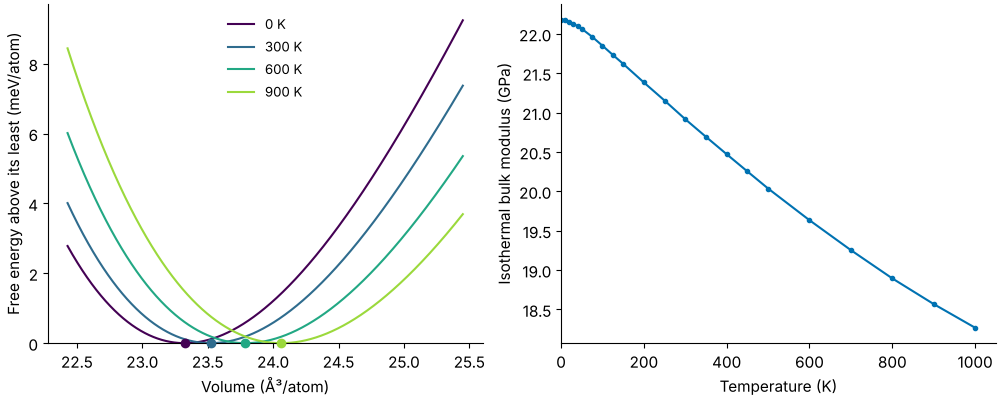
The fitted quasi-harmonic free energy of F1 against volume, each curve measured from its own lowest value, with a dot on each minimum that lies inside the range (left). The bulk modulus is the curvature at the minimum (right).

### Error bars

The first-order calculation was repeated with a supercell of 840 atoms, a mesh of 16×8×2 and strains of ±1.0%. Its lowest mode is 0.19 THz. At 300 K the two runs give the following.

| Run | α along a (10⁻⁶/K) | along b | along c | α volume | γ = αBV/Cv | Static B (GPa) | Cp (J/(K mol of atoms)) | Entropy (J/(K mol of atoms)) |
| --- | --- | --- | --- | --- | --- | --- | --- | --- |
| Main | 14.71 | 6.50 | 16.38 | 36.33 | 0.52 | 22.30 | 21.98 | 30.82 |
| Repeated | 14.91 | 6.39 | 16.37 | 36.44 | 0.52 | 22.36 | 21.98 | 30.82 |

The fit over volume was repeated without an outer volume.

| Fit | B (GPa) | α volume (10⁻⁶/K) |
| --- | --- | --- |
| All volumes | 20.92 | 36.60 |
| Without the smallest | 21.20 | 36.42 |
| Without the largest | 20.75 | 36.92 |

The potential was tested against r²SCAN+rVV10 in a cell of 30 atoms of F1, at rest and with every atom moved at random by about 0.06 Å along each axis, one way and then the opposite way. The part of the forces that changes sign is harmonic, and the part that keeps its sign is anharmonic.

| Part | DFT's rms force (eV/Å) | The potential's over DFT's, by least squares | Rms miss |
| --- | --- | --- | --- |
| Harmonic | 1.2867 | 1.02 | 3% |
| Anharmonic | 0.3349 | 1.02 | 3% |

Scaling each set of constants to match DFT gives a further row. The expansion goes as the cubic constants over the square of the harmonic ones, γ as their plain ratio, B as the harmonic ones, and the entropy as −1.5R times their logarithm.

| Value | Source | Arithmetic | Change |
| --- | --- | --- | --- |
| Volume expansion, first order (10⁻⁶/K) | supercell, mesh and strain | 36.44 − 36.33 | 0.11 |
| Volume expansion, first order (10⁻⁶/K) | the two theories | 36.60 − 36.33 | 0.27 |
| Volume expansion, first order (10⁻⁶/K) | the overall force ratio to DFT | 36.33 × (1.02²/1.02 − 1) | 0.73 |
| Volume expansion, quasi-harmonic over volume (10⁻⁶/K) | the two theories | 36.33 − 36.60 | −0.27 |
| Volume expansion, quasi-harmonic over volume (10⁻⁶/K) | the fit's range | 36.92 − 36.60 | 0.32 |
| Volume expansion, quasi-harmonic over volume (10⁻⁶/K) | the overall force ratio to DFT | 36.60 × (1.02²/1.02 − 1) | 0.73 |
| Grüneisen parameter, αBV/Cv | supercell, mesh and strain | 0.52 − 0.52 | 0.00 |
| Grüneisen parameter, αBV/Cv | the two theories | 0.27 × 0.0143, which is BV/Cv in 10⁶ K | 0.00 |
| Grüneisen parameter, αBV/Cv | the overall force ratio to DFT | 0.52 × (1.02/1.02 − 1) | 0.00 |
| Cp (J/(K mol of atoms)) | supercell, mesh and strain | 21.98 − 21.98 | 0.00 |
| Cp (J/(K mol of atoms)) | the expansion's bar | 2 × 0.79/36.33 × 0.14, which is Cp − Cv | 0.01 |
| Vibrational entropy (J/(K mol of atoms)) | supercell, mesh and strain | 30.82 − 30.82 | 0.00 |
| Vibrational entropy (J/(K mol of atoms)) | the overall force ratio to DFT | 1.5R × ln 1.02 | 0.25 |
| Static bulk modulus (GPa) | supercell, mesh and strain | 22.36 − 22.30 | 0.06 |
| Static bulk modulus (GPa) | the overall force ratio to DFT | 22.30 × (1/1.02 − 1) | −0.44 |
| Bulk modulus, quasi-harmonic over volume (GPa) | the fit's range | 21.20 − 20.92 | 0.28 |
| Bulk modulus, quasi-harmonic over volume (GPa) | the overall force ratio to DFT | 20.92 × (1/1.02 − 1) | −0.41 |

A value's bar is the root of the sum of the squares of its changes, and at least one in the last place that is printed.

## The polymorph's values

| At 300 K | Value | Error bar | The bar covers |
| --- | --- | --- | --- |
| Volume expansion, first order (10⁻⁶/K) | 36.3 | ±0.8 | supercell, mesh and strain; the two theories; the overall force ratio to DFT |
| Volume expansion, quasi-harmonic over volume (10⁻⁶/K) | 36.6 | ±0.8 | the two theories; the fit's range; the overall force ratio to DFT |
| Grüneisen parameter, αBV/Cv | 0.52 | ±0.01 | supercell, mesh and strain; the two theories; the overall force ratio to DFT |
| Cp (J/(K mol of atoms)) | 21.98 | ±0.01 | supercell, mesh and strain; the expansion's bar |
| Vibrational entropy (J/(K mol of atoms)) | 30.82 | ±0.25 | supercell, mesh and strain; the overall force ratio to DFT |
| Static bulk modulus (GPa) | 22.3 | ±0.4 | supercell, mesh and strain; the overall force ratio to DFT |
| Bulk modulus, quasi-harmonic over volume (GPa) | 20.9 | ±0.5 | the fit's range; the overall force ratio to DFT |
| Cp (J/(g K)) | 0.364 | ±0.001 | supercell, mesh and strain; the expansion's bar |
| Debye temperature of the hot limit, from the mean square frequency (K) | 560 | not calculated | nothing |

The linear expansion of F1 at 300 K, to first order and in 10⁻⁶/K, is:

| Run | Along a | Along b | Along c | Least principal value | Middle | Greatest |
| --- | --- | --- | --- | --- | --- | --- |
| Main | 14.7 | 6.5 | 16.4 | 6.5 | 11.4 | 18.4 |
| Repeated with other settings | 14.9 | 6.4 | 16.4 | 6.4 | 11.7 | 18.4 |

No bar covers anharmonicity beyond the quasi-harmonic level or the functional's error. The test against DFT enters only as overall ratios of the forces in a fixed cell, and strains nothing, so the potential's error can be far over these bars, most of all in the bulk modulus. No separate long-range electric term is added to the phonons, so the splitting of longitudinal from transverse optical modes is missing at Γ and rough near it. Values above room temperature assume that the phase survives.
